# Bound pairs of defects: TaBi6SbF40, polymorph F1

The nominal charges in TaBi6SbF40 are Ta +5, Bi +5, Sb +5 and F -1.

Defects of opposite charge attract, and two antisites that undo each other can sit side by side. So the cheapest neutral exchanges or pairs of vacancies were put in one cell and relaxed, the first on its chosen site and the second on the nearest site of its kind. A vacancy near its own interstitial wasn't tried. Such a pair may heal, but where it doesn't it can be much cheaper than the two apart. Such a cell is neutral, but its dipole still meets its images. That is taken away as for two point charges, of the size that the two have when apart, in the static permittivity, and half of it joins the error bar, taken at their nominal charges if those are larger.

The supercell of 96 atoms, the settings of VASP's r²SCAN+rVV10, the formation energy and the crystal's chemical potentials are those of the native point defects. There the perfect cell's energy was −1280.2849 eV, and HSE06's band edges gave E_v = −3.459 eV and a gap of 3.69 eV.

## The Bi-on-Sb antisite with the Sb-on-Bi antisite

The two sites are 4.20 Å apart in the perfect crystal. VASP printed this energy after each step of the relaxation, in eV, and then these last iterations.

```
   1 F= -.12775464E+04 E0= -.12775464E+04  d E =-.837772E-19
   1 F= -.12797481E+04 E0= -.12797481E+04  d E =-.127975E+04
   2 F= -.12799635E+04 E0= -.12799635E+04  d E =-.127996E+04
   3 F= -.12802009E+04 E0= -.12802009E+04  d E =-.128020E+04
   4 F= -.12802125E+04 E0= -.12802125E+04  d E =-.128021E+04
   5 F= -.12802456E+04 E0= -.12802456E+04  d E =-.128025E+04
   6 F= -.12802471E+04 E0= -.12802471E+04  d E =-.128025E+04
   7 F= -.12802494E+04 E0= -.12802494E+04  d E =-.128025E+04
   8 F= -.12802496E+04 E0= -.12802496E+04  d E =-.128025E+04
   9 F= -.12802502E+04 E0= -.12802502E+04  d E =-.128025E+04
  10 F= -.12802503E+04 E0= -.12802503E+04  d E =-.128025E+04
  11 F= -.12802507E+04 E0= -.12802507E+04  d E =-.128025E+04
   1 F= -.12802509E+04 E0= -.12802509E+04  d E =-.272774E-11

       N       E                     dE             d eps       ncg     rms          rms(c)
...
DAV:   2    -0.128027277675E+04    0.26401E-01   -0.15236E-01   688   0.937E-01    0.725E-01
DAV:   3    -0.128025293089E+04    0.19846E-01   -0.22914E-02   688   0.721E-01    0.255E-01
DAV:   4    -0.128025155901E+04    0.13719E-02   -0.24746E-02   696   0.481E-01    0.155E-01
DAV:   5    -0.128025125218E+04    0.30683E-03   -0.33851E-03   704   0.158E-01    0.763E-02
DAV:   6    -0.128025103624E+04    0.21594E-03   -0.73030E-04   496   0.695E-02    0.434E-02
DAV:   7    -0.128025089189E+04    0.14435E-03   -0.14966E-04   368   0.900E-02
   1 F= -.12802509E+04 E0= -.12802509E+04  d E =-.272774E-11

  free  energy   TOTEN  =     -1280.25089189 eV
  energy  without entropy=    -1280.25089189  energy(sigma->0) =    -1280.25089189
```

With the other k-point the same atoms gave this.

```
   1 F= -.12802343E+04 E0= -.12802343E+04  d E =-.844206E-12
```

Among the native defects, the two relaxed states gave these values.

| State | E_defect − E_perfect (eV) | Far atoms' constant (V) | E_corr (eV) | E_f against the pure elements, at E_F = 0 (eV) |
|---|---|---|---|---|
| Bi-on-Sb antisite at 0 | −29.533 | 0.000 | 0.000 | 3.14 |
| Sb-on-Bi antisite at 0 | 29.527 | 0.000 | 0.000 | −3.15 |

The pair's cell lies −1280.2509 − (−1280.2849) = 0.034 eV from the perfect one, and its largest force ended at 0.038 eV/Å. The relaxation and the second sampling of k took 14 min of wall time on 16 CPU cores. Far apart the two are cheapest at charges 0 and 0, where they cost (−29.533) + (0.000) + (29.527) + (0.000) = −0.006 eV, counting each one's difference and its correction. Their binding energy is −0.006 − (0.034) = −0.04 ± 0.01 eV, where a positive value means that they attract. The error bar covers the k-points, the corrections and the three relaxations, and leaves out strain between images and the functional. An exchange adds and removes nothing, so the pair costs 0.03 eV under any conditions.

## The Bi-on-Ta antisite with the Ta-on-Bi antisite

The two sites are 4.22 Å apart in the perfect crystal. VASP printed this energy after each step of the relaxation, in eV, and then these last iterations.

```
   1 F= -.12774271E+04 E0= -.12774271E+04  d E =-.986461E-14
   1 F= -.12792702E+04 E0= -.12792702E+04  d E =-.127927E+04
   2 F= -.12797272E+04 E0= -.12797272E+04  d E =-.127973E+04
   3 F= -.12801920E+04 E0= -.12801920E+04  d E =-.128019E+04
   4 F= -.12802051E+04 E0= -.12802051E+04  d E =-.128021E+04
   5 F= -.12802759E+04 E0= -.12802759E+04  d E =-.128028E+04
   6 F= -.12802816E+04 E0= -.12802816E+04  d E =-.128028E+04
   7 F= -.12802883E+04 E0= -.12802883E+04  d E =-.128029E+04
   8 F= -.12802887E+04 E0= -.12802887E+04  d E =-.128029E+04
   9 F= -.12802892E+04 E0= -.12802892E+04  d E =-.128029E+04
   1 F= -.12802892E+04 E0= -.12802892E+04  d E =-.773927E-36
   1 F= -.12802896E+04 E0= -.12802896E+04  d E =-.574701E-34

       N       E                     dE             d eps       ncg     rms          rms(c)
DAV:   1    -0.128030887531E+04   -0.12803E+04   -0.10661E+00   680   0.273E+00    0.687E-01
DAV:   2    -0.128029806240E+04    0.10813E-01   -0.55490E-02   680   0.572E-01    0.436E-01
DAV:   3    -0.128029028644E+04    0.77760E-02   -0.92455E-03   692   0.444E-01    0.157E-01
DAV:   4    -0.128028961587E+04    0.67057E-03   -0.92525E-03   704   0.318E-01    0.814E-02
DAV:   5    -0.128028955980E+04    0.56066E-04   -0.14582E-03   696   0.994E-02
   1 F= -.12802896E+04 E0= -.12802896E+04  d E =-.574701E-34

  free  energy   TOTEN  =     -1280.28955980 eV
  energy  without entropy=    -1280.28955980  energy(sigma->0) =    -1280.28955980
```

With the other k-point the same atoms gave this.

```
   1 F= -.12802717E+04 E0= -.12802717E+04  d E =-.381497E-48
```

Among the native defects, the two relaxed states gave these values.

| State | E_defect − E_perfect (eV) | Far atoms' constant (V) | E_corr (eV) | E_f against the pure elements, at E_F = 0 (eV) |
|---|---|---|---|---|
| Bi-on-Ta antisite at 0 | −0.707 | 0.000 | 0.000 | 9.09 |
| Ta-on-Bi antisite at 0 | 0.703 | 0.000 | 0.000 | −9.10 |

The pair's cell lies −1280.2896 − (−1280.2849) = −0.005 eV from the perfect one, and its largest force ended at 0.041 eV/Å. The relaxation and the second sampling of k took 16 min of wall time on 16 CPU cores. Far apart the two are cheapest at charges 0 and 0, where they cost (−0.707) + (0.000) + (0.703) + (0.000) = −0.005 eV, counting each one's difference and its correction. Their binding energy is −0.005 − (−0.005) = 0.00 ± 0.01 eV, where a positive value means that they attract. The error bar covers the k-points, the corrections and the three relaxations, and leaves out strain between images and the functional. An exchange adds and removes nothing, so the pair costs 0.00 eV under any conditions.

## The Sb-on-Ta antisite with the Ta-on-Sb antisite

The two sites are 4.88 Å apart in the perfect crystal. VASP printed this energy after each step of the relaxation, in eV, and then these last iterations.

```
   1 F= -.12796508E+04 E0= -.12796508E+04  d E =-.843896E-18
   1 F= -.12799257E+04 E0= -.12799257E+04  d E =-.127993E+04
   2 F= -.12802181E+04 E0= -.12802181E+04  d E =-.128022E+04
   3 F= -.12802475E+04 E0= -.12802475E+04  d E =-.128025E+04
   4 F= -.12802736E+04 E0= -.12802736E+04  d E =-.128027E+04
   5 F= -.12802758E+04 E0= -.12802758E+04  d E =-.128028E+04
   6 F= -.12802777E+04 E0= -.12802777E+04  d E =-.128028E+04
   7 F= -.12802780E+04 E0= -.12802780E+04  d E =-.128028E+04
   8 F= -.12802783E+04 E0= -.12802783E+04  d E =-.128028E+04
   9 F= -.12802785E+04 E0= -.12802785E+04  d E =-.128028E+04
  10 F= -.12802787E+04 E0= -.12802787E+04  d E =-.128028E+04
   1 F= -.12802787E+04 E0= -.12802787E+04  d E =-.271281E-13
   1 F= -.12802004E+04 E0= -.12802004E+04  d E =-.123814E-48
   1 F= -.12802788E+04 E0= -.12802788E+04  d E =-.495398E-14

       N       E                     dE             d eps       ncg     rms          rms(c)
...
DAV:   6    -0.128029458559E+04    0.14254E-01   -0.73134E-02   704   0.727E-01    0.636E-01
DAV:   7    -0.128028275851E+04    0.11827E-01   -0.22377E-02   856   0.745E-01    0.210E-01
DAV:   8    -0.128027928112E+04    0.34774E-02   -0.25187E-02   880   0.702E-01    0.197E-01
DAV:   9    -0.128027913730E+04    0.14382E-03   -0.73879E-03   760   0.235E-01    0.145E-01
DAV:  10    -0.128027893883E+04    0.19846E-03   -0.21364E-03   672   0.106E-01    0.820E-02
DAV:  11    -0.128027879216E+04    0.14667E-03   -0.59330E-04   440   0.132E-01
   1 F= -.12802788E+04 E0= -.12802788E+04  d E =-.495398E-14

  free  energy   TOTEN  =     -1280.27879216 eV
  energy  without entropy=    -1280.27879216  energy(sigma->0) =    -1280.27879216
```

With the other k-point the same atoms gave this.

```
   1 F= -.12802628E+04 E0= -.12802628E+04  d E =-.191152E-50
```

Among the native defects, the two relaxed states gave these values.

| State | E_defect − E_perfect (eV) | Far atoms' constant (V) | E_corr (eV) | E_f against the pure elements, at E_F = 0 (eV) |
|---|---|---|---|---|
| Sb-on-Ta antisite at 0 | 28.823 | 0.000 | 0.000 | 5.95 |
| Ta-on-Sb antisite at 0 | −28.824 | 0.000 | 0.000 | −5.95 |

The pair's cell lies −1280.2788 − (−1280.2849) = 0.006 eV from the perfect one, and its largest force ended at 0.031 eV/Å. The relaxation and the second sampling of k took 17 min of wall time on 16 CPU cores. Far apart the two are cheapest at charges 0 and 0, where they cost (28.823) + (0.000) + (−28.824) + (0.000) = −0.001 eV, counting each one's difference and its correction. Their binding energy is −0.001 − (0.006) = −0.01 ± 0.01 eV, where a positive value means that they attract. The error bar covers the k-points, the corrections and the three relaxations, and leaves out strain between images and the functional. An exchange adds and removes nothing, so the pair costs 0.01 eV under any conditions.

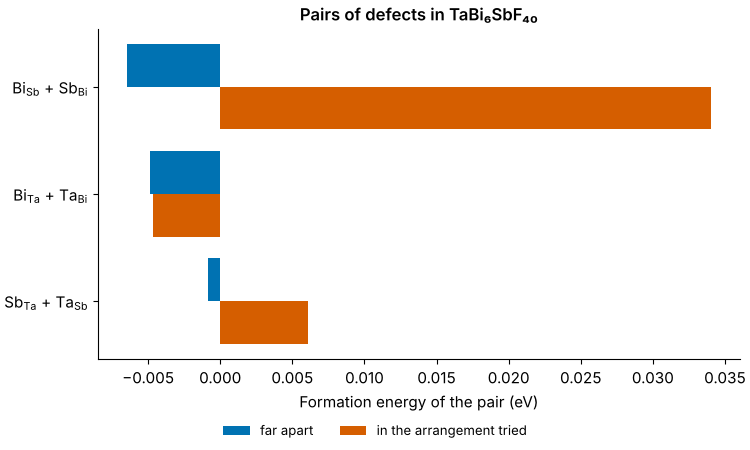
Each neutral pair's formation energy with its two defects far apart, and with the second on the nearest site of its kind to the first one's chosen site, which needn't be the closest pair in the crystal. The difference is their binding energy. A subscript is the site.

One arrangement of each pair was tried: the first defect on its chosen site, and the second on the nearest to that, which needn't be its own best. Another may bind more strongly.
